# Growing a film: the amorphous limit and substrates: KTlV6Ag2Au2O18, polymorph F1

The nominal charges in KTlV6Ag2Au2O18 are K +1, Tl +1, V +5, Ag +1, Au +1 and O -2.

Five copies of S1, of 120 atoms each, were melted in the learned potential at 2000 K, which is superheated and no melting point, and held there for 8 ps. Each liquid was relaxed as it stood, and also cooled from 1500 to 400 K at 34.4 K/ps and then relaxed.

To melt it, the crystal was expanded and heated in steps. The slowest element's mean square displacement in each step, as the median of the five, and then in each held liquid over its second half:
```
1200 K  1.39 Å²
1600 K  2.08 Å²
2000 K  4.62 Å²
in the liquids: 5.3 3.4 3.8 8.3 7.5 Å²
```

Energies in meV/atom at 0 K. Strongest Bragg peak (S1 has 0.87; above 0.5 not counted as a glass). Share of the nominal anions bonded to another one.
```
melt  quench   E - E(S1)  V/V(S1)  Bragg peak  paired anions
   1  at once      +77.0     1.23        0.21           0.00
   2  at once      +77.5     1.24        0.12           0.00
   3  at once      +98.0     1.26        0.13           0.00
   4  at once      +80.0     1.21        0.12           0.00
   5  at once      +93.7     1.23        0.14           0.00
   1  cooled       +59.5     1.22        0.14           0.00
   2  cooled       +67.7     1.24        0.13           0.00
   3  cooled       +61.1     1.22        0.12           0.00
   4  cooled       +58.7     1.23        0.15           0.00
   5  cooled       +76.1     1.23        0.12           0.00
at once: 5 glasses, lowest +77.0, mean +85.2, standard deviation 9.9
cooled: 5 glasses, lowest +58.7, mean +64.6, standard deviation 7.3
```

The samples are small and were cooled in picoseconds, so a real amorphous film would lie lower, and the limit is an upper bound. The standard deviation is between melts, and leaves out the error of the potential. Only lattices were compared, with nothing calculated of the interface or of reactions at it. Matches in large cells often arise by chance.

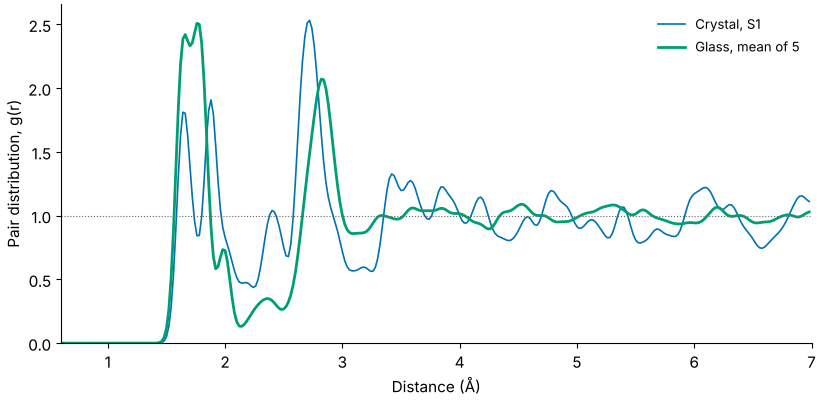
The pair distribution of all atoms in S1 and in the cooled glasses, broadened by 0.05 Å.

Each close polymorph's matches follow. Planes are indexed in the conventional cell on the first line, and a positive strain stretches the film.

```
F1: P1, a b c 8.612 9.819 10.633, angles 110.7 104.2 92.2, from DFT, at this ordering's positions with shared sites taken as one
substrate  face        film plane  cells, film:substrate  area (Å²)  film's strains (%)
Au         (1 1 1)     (0 1 0)                      1:12       87.5  +1.51 -2.94
LiF        (0 0 1)     (0 1 -1)                     1:12       94.9  -0.01 -2.14
Pt         (1 1 1)     (1 0 -1)                     1:17      113.6  +2.11 +1.07
MgO        (1 1 0)     (1 0 -1)                      1:9      111.5  +2.48 -1.13
substrates that match: 4 of 29
```

```
F3-1: P1, a b c 8.437 9.884 10.643, angles 111.3 99.9 93.7, from DFT
substrate  face        film plane  cells, film:substrate  area (Å²)  film's strains (%)
MgO        (0 0 1)     (0 1 0)                      1:10       87.6  +0.90 -1.82
LiF        (0 0 1)     (0 1 -1)                     1:12       94.9  +1.19 -1.94
Pt         (1 1 1)     (1 0 -1)                     1:17      113.6  +1.61 -2.33
BaF2       (0 0 1)     (1 0 -1)                      1:6      114.1  +2.11 -2.43
substrates that match: 4 of 29
```

```
F2: P1, a b c 8.601 9.832 10.652, angles 110.8 104.2 91.9, from DFT, at this ordering's positions with shared sites taken as one
substrate  face        film plane  cells, film:substrate  area (Å²)  film's strains (%)
LiF        (0 0 1)     (0 1 -1)                     1:12       94.9  -0.15 -1.98
Pt         (1 1 1)     (1 0 -1)                     1:17      113.6  +2.03 +0.92
MgO        (1 1 0)     (1 0 -1)                      1:9      111.5  +2.44 -1.32
substrates that match: 3 of 29
```

```
F3: P1, a b c 8.385 10.070 10.633, angles 113.7 101.6 92.4, from DFT, at this ordering's positions with shared sites taken as one
substrate  face        film plane  cells, film:substrate  area (Å²)  film's strains (%)
MgO        (0 0 1)     (0 1 0)                      1:10       87.6  +0.58 -0.22
LiF        (0 0 1)     (0 1 -1)                     1:12       94.9  +2.46 +0.03
Pt         (1 1 1)     (1 0 -1)                     1:17      113.6  +2.01 -1.50
substrates that match: 3 of 29
```

```
S185: P1, a b c 8.449 10.068 10.573, angles 114.0 103.2 92.8, from DFT
substrate  face        film plane  cells, film:substrate  area (Å²)  film's strains (%)
MgO        (0 0 1)     (0 1 0)                      1:10       87.6  +2.32 -1.52
substrates that match: 1 of 29
```

```
S123: P1, a b c 8.702 10.340 10.477, angles 61.9 74.5 86.5, from DFT
substrate  face        film plane  cells, film:substrate  area (Å²)  film's strains (%)
Au         (1 1 1)     (0 1 0)                      1:12       87.5  +0.36 -0.80
MgO        (1 1 1)     (0 1 0)                      1:12       91.1  +2.40 +1.22
GaAs       (1 1 1)     (1 0 0)                       1:7       96.7  +2.70 -1.46
Ge         (1 1 1)     (1 0 0)                       1:7       96.9  +2.79 -1.38
LiF        (0 0 1)     (1 0 1)                      1:14      110.7  +1.77 -2.92
substrates that match: 5 of 29
```

```
S44: P1, a b c 8.457 9.972 10.671, angles 112.6 99.7 93.8, from DFT
substrate  face        film plane  cells, film:substrate  area (Å²)  film's strains (%)
MgO        (0 0 1)     (0 1 0)                      1:10       87.6  +0.75 -2.19
LiF        (0 0 1)     (0 1 -1)                     1:12       94.9  +1.76 -1.51
Au         (1 1 1)     (1 0 -1)                     1:16      116.6  +2.12 -0.72
Pt         (1 1 1)     (1 0 -1)                     1:17      113.6  +1.60 -2.80
substrates that match: 4 of 29
```

```
S112: P1, a b c 8.697 10.386 10.456, angles 61.9 86.5 74.3, from DFT
substrate  face        film plane  cells, film:substrate  area (Å²)  film's strains (%)
Au         (1 1 1)     (0 0 1)                      1:12       87.5  +0.81 -0.21
LiF        (0 0 1)     (0 0 1)                      1:11       87.0  +2.48 -2.38
GaAs       (1 1 1)     (1 0 0)                       1:7       96.7  +2.44 -1.37
Ge         (1 1 1)     (1 0 0)                       1:7       96.9  +2.53 -1.29
MgO        (1 1 1)     (0 0 1)                      1:12       91.1  +2.86 +1.82
substrates that match: 5 of 29
```

```
S103: P1, a b c 8.839 9.784 10.685, angles 111.0 102.1 96.0, from DFT
substrate  face        film plane  cells, film:substrate  area (Å²)  film's strains (%)
MgO        (1 1 0)     (0 0 1)                       1:7       86.8  +0.63 +0.24
Pt         (1 1 1)     (1 0 -1)                     1:16      106.9  -1.36 -2.93
substrates that match: 2 of 29
```

```
S876: P1, a b c 8.572 10.711 11.681, angles 111.3 93.6 113.3, from DFT
substrate  face        film plane  cells, film:substrate  area (Å²)  film's strains (%)
Cu         (1 1 1)     (0 0 1)                      1:16       87.8  +2.47 +1.65
ZnO        (0 0 0 1)   (0 1 0)                      1:11       99.4  +0.31 -0.79
LaAlO3     (0 1 -1 2)  (1 -1 0)                      1:4      114.4  +2.63 -2.59
substrates that match: 3 of 29
```

Those substrates' conventional cells, in Å, as relaxed in r²SCAN+rVV10:
```
Au       Fm-3m     4.103 4.103 4.103
LiF      Fm-3m     3.977 3.977 3.977
Pt       Fm-3m     3.929 3.929 3.929
MgO      Fm-3m     4.187 4.187 4.187
BaF2     Fm-3m     6.166 6.166 6.166
GaAs     F-43m     5.649 5.649 5.649
Ge       Fd-3m     5.654 5.654 5.654
Cu       Fm-3m     3.561 3.561 3.561
ZnO      P6_3mc    3.231 3.231 5.201
LaAlO3   R-3c      5.351 5.351 13.075
```
